# The search for the structures of MnVFeCl8

The nominal charges in MnVFeCl8 are Mn +2, V +4, Fe +2 and Cl -1. A search relaxed 31929 starts, in cells of up to 44 atoms, and found 2568 distinct states, numbered from the lowest. These energies come from a learned interatomic potential, not from DFT, and are for static structures at zero pressure. They are in meV per atom above the lowest state. A structure is given by its space group, its conventional cell in Å and degrees, and one atom of each site, with its Wyckoff position and fractional coordinates. Wave vectors and meshes refer to the primitive cell that was calculated, which isn't always the one printed. An atom's neighbours are those within 1.2 times the distance of its nearest, with each distance scaled by the two atoms' covalent radii, and any within the sum of those radii.

## The course of the search

Of the states, 283 lie within 5 meV/atom of the lowest, 584 within 10, 1212 within 25, 1429 within 50 and 2253 within 100. After the first search, 3 more lineages each began from starts of their own, and then all were merged. Before the merger the first search ended at 0.0 meV/atom, and the others at 0.0, 0.0 and +1.9. Of the single starts from known types or random cells, 4 relaxed straight to the lowest state, or were merged with one that did; a search can also get there by changing other states. Within 50 meV/atom of it, starts reached 1426 states, 908 of them only once and 150 twice. By the Chao1 estimate about 2727 more in that range were missed.

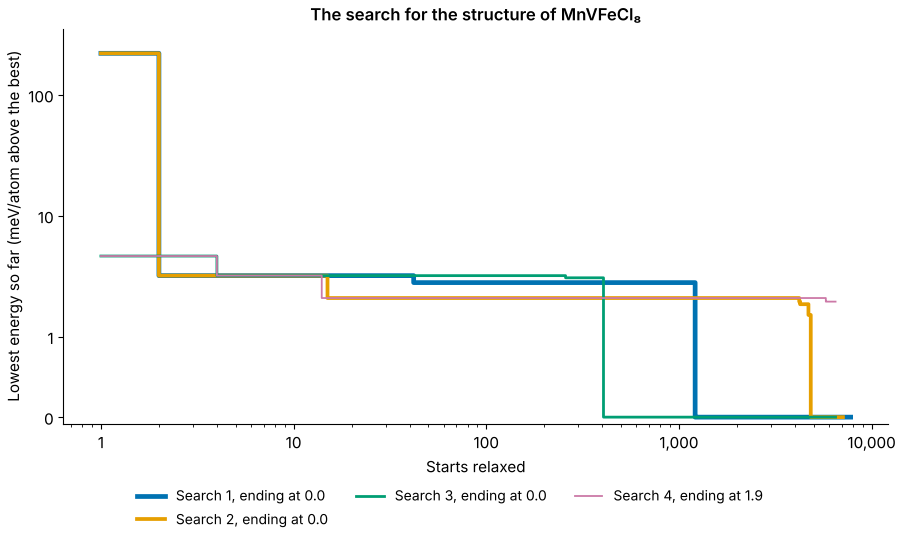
The lowest energy against the number of starts in 4 independent searches, which ended at 0.0, 0.0, 0.0 and 1.9 meV/atom above the lowest state. They were then merged, and 3,960 more starts, not shown, found nothing lower. The energy axis is linear up to 1 meV/atom and logarithmic above.

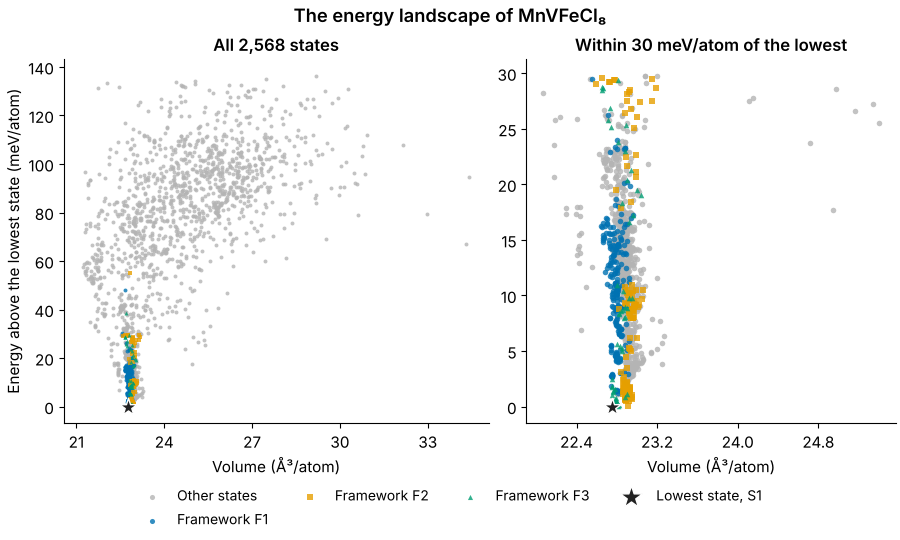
The energy and volume of the 2,568 states that the search relaxed fully, of which 1,274 lie within 30 meV/atom of the lowest. The lowest, S1, has space group P2221 and 22.75 Å³/atom. Only the lower starts were followed to the end, so high states are under-counted. A framework's colour marks any state that loosely matches its geometry, in a cell of any size.

## The low-lying structures

S1, with 22 atoms in the cell that was calculated:
P2221; a 7.072, b 7.194, c 9.839, α 90.0, β 90.0, γ 90.0
Mn 2a 0.772 0.000 0.500
V 2d 0.500 0.750 0.250
Fe 2b 0.228 0.500 0.000
Cl 4e 0.267 0.512 0.239
Cl 4e 0.735 0.974 0.249
Cl 4e 0.009 0.266 0.015
Cl 4e 0.511 0.739 0.496
Mn has 6 Cl at 2.47–2.63 Å; V has 6 Cl at 2.32–2.42 Å; Fe has 6 Cl at 2.29–2.53 Å.
Volume 22.75 Å³/atom. Energy 0.0 meV/atom.
By those neighbours, no two Mn share an anion; no two V share an anion; no two Fe share an anion. All the bonds between cations and anions together form sheets.

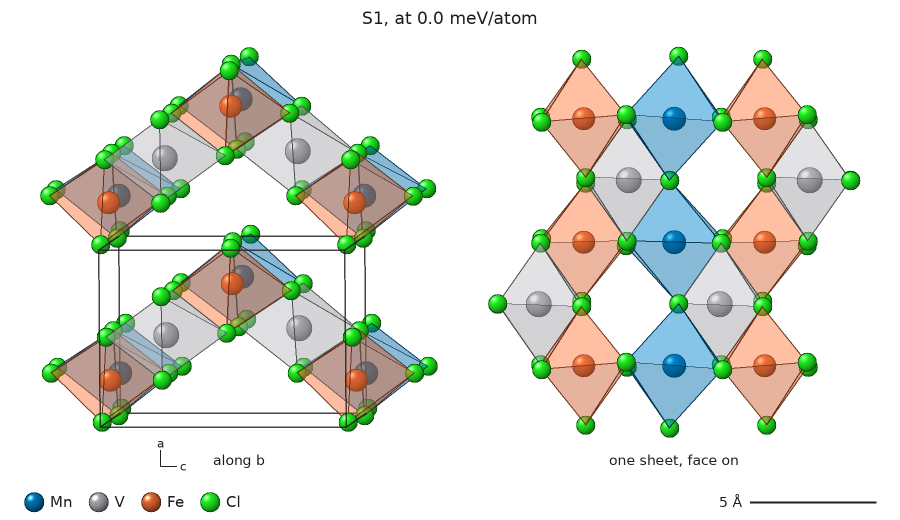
S1, at 0.0 meV/atom, seen along b (left) and as one sheet, face on (right), with its conventional cell outlined. Polyhedra are drawn round Mn, V and Fe.

S2, with 22 atoms in the cell that was calculated:
P-1; a 6.192, b 7.087, c 12.170, α 90.2, β 99.9, γ 106.4
Mn 2i 0.247 0.426 0.069
V 2i 0.244 0.694 0.805
Fe 2i 0.745 0.053 0.439
Cl 2i 0.971 0.358 0.373
Cl 2i 0.529 0.008 0.256
Cl 2i 0.483 0.515 0.754
Cl 2i 0.512 0.230 0.506
Cl 2i 0.976 0.133 0.125
Cl 2i 0.007 0.122 0.611
Cl 2i 0.483 0.744 0.991
Cl 2i 0.010 0.391 0.870
Mn has 6 Cl at 2.44–2.60 Å; V has 6 Cl at 2.31–2.45 Å; Fe has 6 Cl at 2.36–2.44 Å.
Volume 22.91 Å³/atom. Energy +0.1 meV/atom.
By those neighbours, the Mn polyhedra share edges with one another and form chains; no two V share an anion; the Fe polyhedra share edges with one another and form chains. All the bonds between cations and anions together form sheets.

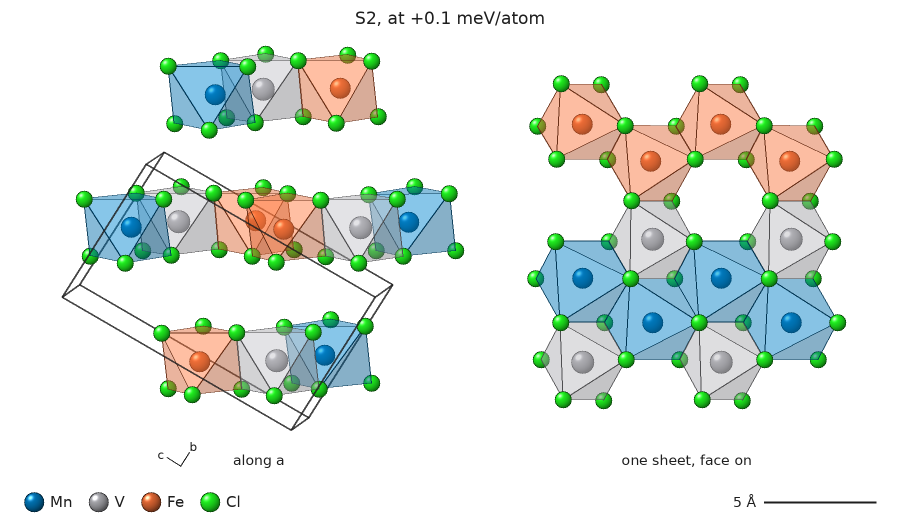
S2, at +0.1 meV/atom, seen along a (left) and as one sheet, face on (right), with its conventional cell outlined. Polyhedra are drawn round Mn, V and Fe.

S3, with 22 atoms in the cell that was calculated:
P-1; a 6.190, b 6.743, c 13.920, α 90.9, β 102.8, γ 116.6
Mn 2i 0.822 0.071 0.071
V 2i 0.559 0.806 0.805
Fe 2i 0.696 0.448 0.440
Cl 2i 0.335 0.111 0.344
Cl 2i 0.219 0.396 0.155
Cl 2i 0.337 0.015 0.782
Cl 2i 0.927 0.240 0.476
Cl 2i 0.204 0.476 0.714
Cl 2i 0.536 0.347 0.582
Cl 2i 0.436 0.724 0.960
Cl 2i 0.927 0.141 0.900
Mn has 6 Cl at 2.43–2.60 Å; V has 6 Cl at 2.30–2.45 Å; Fe has 6 Cl at 2.36–2.44 Å.
Volume 22.82 Å³/atom. Energy +0.1 meV/atom.
By those neighbours, the Mn polyhedra share edges with one another and form chains; no two V share an anion; the Fe polyhedra share edges with one another and form chains. All the bonds between cations and anions together form sheets.

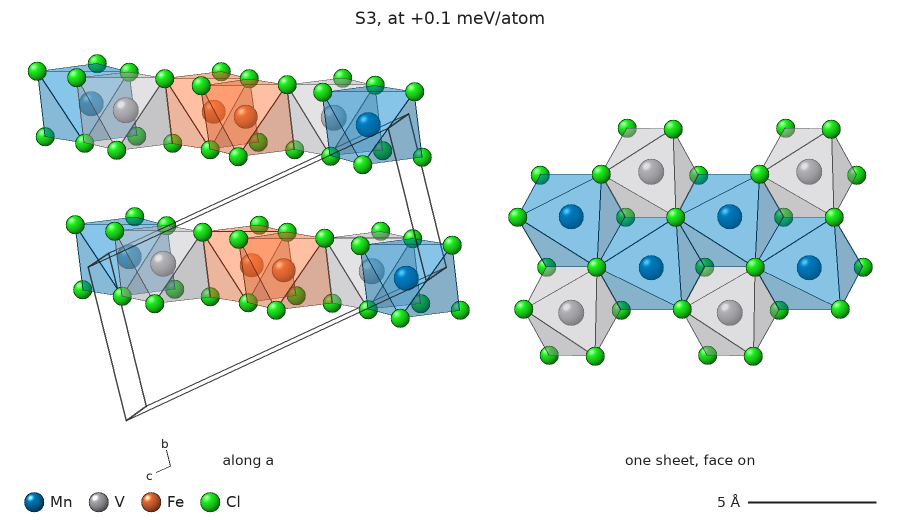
S3, at +0.1 meV/atom, seen along a (left) and as one sheet's manganese–vanadium strip, face on (right), with its conventional cell outlined. Polyhedra are drawn round Mn, V and Fe.

S4, with 22 atoms in the cell that was calculated:
P-1; a 6.187, b 6.745, c 13.942, α 77.5, β 77.9, γ 63.0
Mn 2i 0.253 0.566 0.929
V 2i 0.257 0.303 0.195
Fe 2i 0.756 0.935 0.558
Cl 2i 0.010 0.609 0.655
Cl 2i 0.490 0.020 0.715
Cl 2i 0.057 0.109 0.157
Cl 2i 0.438 0.522 0.218
Cl 2i 0.547 0.742 0.523
Cl 2i 0.049 0.849 0.417
Cl 2i 0.530 0.222 0.040
Cl 2i 0.977 0.639 0.099
Mn has 6 Cl at 2.44–2.62 Å; V has 6 Cl at 2.31–2.45 Å; Fe has 6 Cl at 2.36–2.45 Å.
Volume 22.82 Å³/atom. Energy +0.1 meV/atom.
By those neighbours, the Mn polyhedra share edges with one another and form chains; no two V share an anion; the Fe polyhedra share edges with one another and form chains. All the bonds between cations and anions together form sheets.

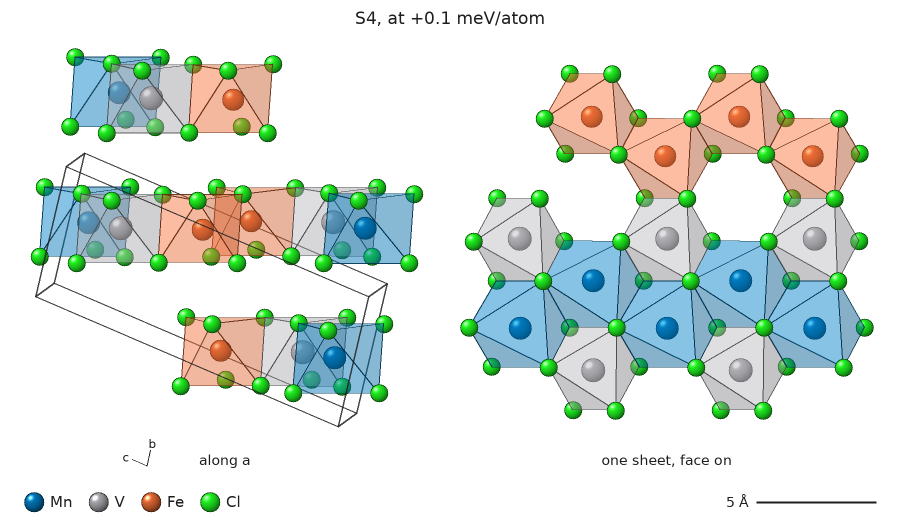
S4, at +0.1 meV/atom, seen along a (left) and as one sheet, face on (right), with its conventional cell outlined. Polyhedra are drawn round Mn, V and Fe.

S5, with 44 atoms in the cell that was calculated:
P-1; a 6.192, b 11.703, c 14.107, α 81.9, β 89.6, γ 85.3
Mn 2i 0.874 0.751 0.773
Mn 2i 0.622 0.252 0.086
V 2i 0.619 0.251 0.351
V 2i 0.871 0.751 0.038
Fe 2i 0.374 0.754 0.403
Fe 2i 0.120 0.254 0.715
Cl 2i 0.214 0.868 0.514
Cl 2i 0.286 0.134 0.856
Cl 2i 0.915 0.366 0.331
Cl 2i 0.337 0.131 0.357
Cl 2i 0.679 0.866 0.382
Cl 2i 0.175 0.867 0.276
Cl 2i 0.445 0.370 0.212
Cl 2i 0.799 0.133 0.240
Cl 2i 0.962 0.368 0.827
Cl 2i 0.539 0.634 0.543
Cl 2i 0.167 0.866 0.017
Cl 2i 0.589 0.630 0.045
Cl 2i 0.424 0.366 0.695
Cl 2i 0.920 0.368 0.589
Cl 2i 0.696 0.870 0.898
Cl 2i 0.050 0.633 0.926
Mn has 6 Cl at 2.44–2.60 Å; V has 6 Cl at 2.31–2.45 Å; Fe has 6 Cl at 2.36–2.45 Å.
Volume 22.92 Å³/atom. Energy +0.5 meV/atom.
By those neighbours, the Mn polyhedra share edges with one another and form chains; no two V share an anion; the Fe polyhedra share edges with one another and form chains. All the bonds between cations and anions together form sheets.

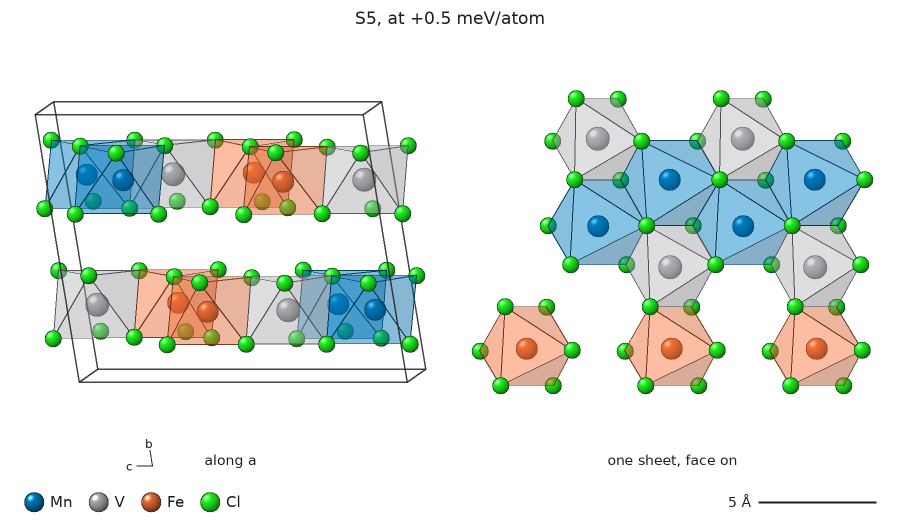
S5, at +0.5 meV/atom, seen along a (left) and as one sheet, face on (right), with its conventional cell outlined. Polyhedra are drawn round Mn, V and Fe.

S6, with 44 atoms in the cell that was calculated:
P1; a 7.087, b 12.384, c 12.672, α 71.1, β 81.9, γ 73.5
Mn 0.580 0.090 0.071
Mn 0.432 0.911 0.933
Mn 0.582 0.588 0.072
Mn 0.437 0.410 0.932
V 0.314 0.720 0.807
V 0.312 0.221 0.807
V 0.700 0.780 0.197
V 0.062 0.347 0.561
Fe 0.705 0.277 0.198
Fe 0.946 0.153 0.444
Fe 0.060 0.847 0.563
Fe 0.957 0.654 0.440
Cl 0.650 0.300 0.377
Cl 0.000 0.136 0.258
Cl 0.365 0.701 0.629
Cl 0.491 0.865 0.756
Cl 0.774 0.002 0.508
Cl 0.014 0.863 0.746
Cl 0.874 0.425 0.128
Cl 0.520 0.137 0.248
Cl 0.886 0.698 0.613
Cl 0.130 0.302 0.393
Cl 0.263 0.746 0.993
Cl 0.618 0.570 0.871
Cl 0.142 0.574 0.876
Cl 0.233 0.998 0.496
Cl 0.752 0.252 0.010
Cl 0.399 0.429 0.132
Cl 0.649 0.798 0.375
Cl 0.999 0.636 0.258
Cl 0.362 0.201 0.628
Cl 0.491 0.365 0.754
Cl 0.781 0.501 0.509
Cl 0.014 0.365 0.745
Cl 0.873 0.925 0.128
Cl 0.521 0.636 0.249
Cl 0.884 0.197 0.615
Cl 0.128 0.803 0.390
Cl 0.262 0.247 0.992
Cl 0.614 0.070 0.871
Cl 0.139 0.075 0.875
Cl 0.238 0.498 0.496
Cl 0.750 0.754 0.012
Cl 0.397 0.930 0.132
Mn has 6 Cl at 2.44–2.61 Å; V has 6 Cl at 2.31–2.45 Å; Fe has 6 Cl at 2.34–2.48 Å.
Volume 22.89 Å³/atom. Energy +0.5 meV/atom.
By those neighbours, the Mn polyhedra share edges with one another and form chains; the V polyhedra share edges with one another and form isolated groups; the Fe polyhedra share edges with one another and form isolated groups. All the bonds between cations and anions together form sheets.

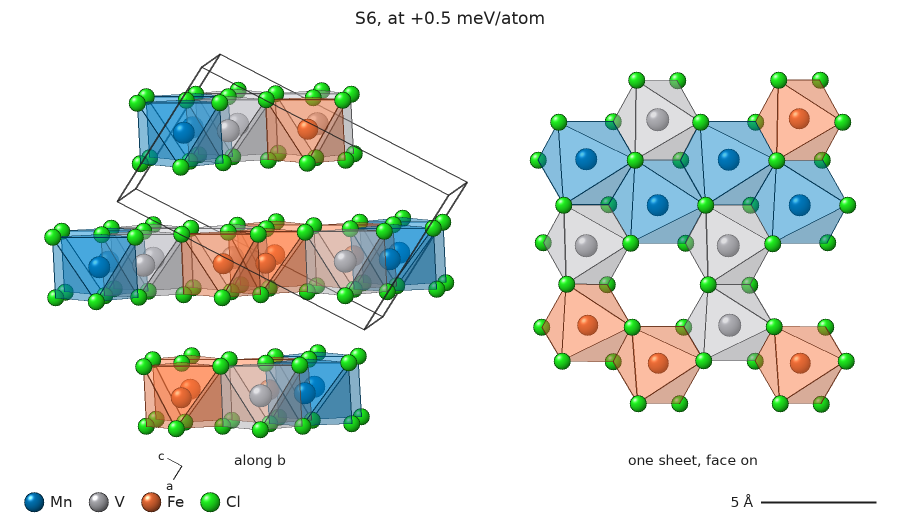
S6, at +0.5 meV/atom, seen along b (left) and as one sheet, face on (right), with its conventional cell outlined. Polyhedra are drawn round Mn, V and Fe.

S7, with 44 atoms in the cell that was calculated:
P1; a 6.748, b 11.115, c 13.912, α 96.7, β 102.5, γ 96.1
Mn 0.661 0.622 0.075
Mn 0.273 0.374 0.933
Mn 0.163 0.122 0.075
Mn 0.772 0.872 0.934
V 0.898 0.120 0.809
V 0.039 0.874 0.200
V 0.539 0.374 0.199
V 0.786 0.370 0.445
Fe 0.288 0.869 0.444
Fe 0.645 0.124 0.564
Fe 0.395 0.623 0.807
Fe 0.154 0.621 0.562
Cl 0.084 0.001 0.349
Cl 0.333 0.966 0.161
Cl 0.604 0.029 0.848
Cl 0.206 0.219 0.786
Cl 0.986 0.770 0.481
Cl 0.701 0.253 0.718
Cl 0.238 0.741 0.291
Cl 0.731 0.774 0.223
Cl 0.338 0.019 0.587
Cl 0.598 0.973 0.423
Cl 0.955 0.260 0.964
Cl 0.095 0.983 0.905
Cl 0.853 0.993 0.660
Cl 0.952 0.224 0.527
Cl 0.983 0.735 0.045
Cl 0.841 0.011 0.104
Cl 0.586 0.502 0.349
Cl 0.832 0.466 0.161
Cl 0.104 0.528 0.849
Cl 0.706 0.718 0.787
Cl 0.481 0.269 0.479
Cl 0.199 0.752 0.718
Cl 0.736 0.241 0.291
Cl 0.231 0.275 0.223
Cl 0.837 0.519 0.584
Cl 0.099 0.473 0.421
Cl 0.455 0.761 0.966
Cl 0.595 0.484 0.905
Cl 0.351 0.490 0.659
Cl 0.457 0.723 0.529
Cl 0.482 0.235 0.044
Cl 0.341 0.510 0.104
Mn has 6 Cl at 2.44–2.61 Å; V has 6 Cl at 2.31–2.45 Å; Fe has 6 Cl at 2.34–2.49 Å.
Volume 22.79 Å³/atom. Energy +0.5 meV/atom.
By those neighbours, the Mn polyhedra share edges with one another and form chains; the V polyhedra share edges with one another and form isolated groups; the Fe polyhedra share edges with one another and form isolated groups. All the bonds between cations and anions together form sheets.

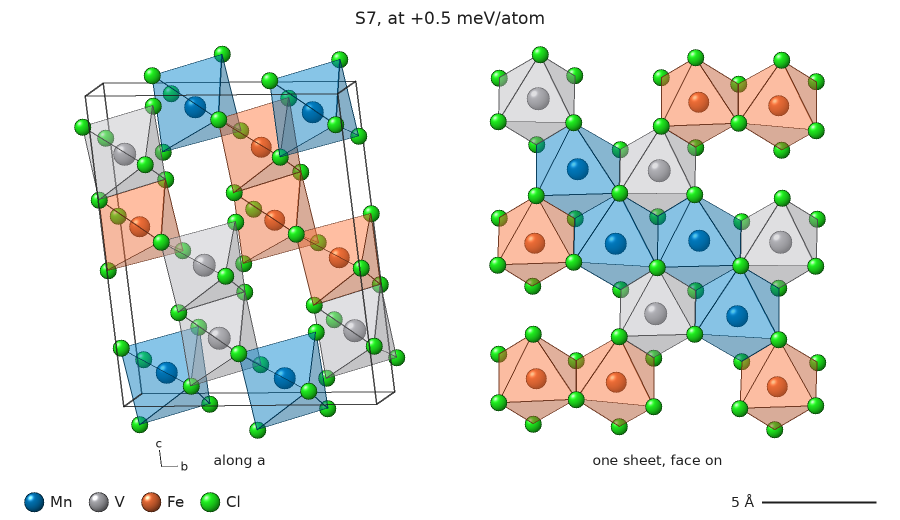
S7, at +0.5 meV/atom, seen along a (left) and as one sheet, face on (right), with its conventional cell outlined. Polyhedra are drawn round Mn, V and Fe.

S8, with 44 atoms in the cell that was calculated:
P1; a 6.798, b 11.024, c 13.911, α 96.6, β 102.6, γ 95.5
Mn 0.552 0.623 0.928
Mn 0.444 0.376 0.070
Mn 0.053 0.125 0.929
Mn 0.945 0.876 0.071
V 0.317 0.124 0.195
V 0.683 0.876 0.804
V 0.817 0.624 0.195
V 0.069 0.625 0.441
Fe 0.427 0.878 0.560
Fe 0.571 0.124 0.440
Fe 0.175 0.375 0.803
Fe 0.935 0.373 0.558
Cl 0.776 0.887 0.656
Cl 0.692 0.088 0.844
Cl 0.307 0.912 0.156
Cl 0.824 0.839 0.219
Cl 0.411 0.656 0.523
Cl 0.661 0.136 0.286
Cl 0.339 0.863 0.713
Cl 0.178 0.162 0.782
Cl 0.558 0.906 0.418
Cl 0.442 0.095 0.583
Cl 0.420 0.144 0.040
Cl 0.465 0.607 0.100
Cl 0.223 0.112 0.344
Cl 0.587 0.343 0.476
Cl 0.580 0.855 0.960
Cl 0.533 0.393 0.901
Cl 0.277 0.389 0.654
Cl 0.193 0.589 0.844
Cl 0.805 0.412 0.157
Cl 0.324 0.339 0.218
Cl 0.917 0.155 0.525
Cl 0.160 0.637 0.287
Cl 0.838 0.364 0.714
Cl 0.677 0.661 0.782
Cl 0.059 0.405 0.416
Cl 0.939 0.594 0.580
Cl 0.919 0.644 0.040
Cl 0.965 0.106 0.100
Cl 0.723 0.612 0.345
Cl 0.084 0.845 0.475
Cl 0.077 0.355 0.962
Cl 0.035 0.894 0.901
Mn has 6 Cl at 2.44–2.61 Å; V has 6 Cl at 2.31–2.45 Å; Fe has 6 Cl at 2.34–2.49 Å.
Volume 22.79 Å³/atom. Energy +0.5 meV/atom.
By those neighbours, the Mn polyhedra share edges with one another and form chains; the V polyhedra share edges with one another and form isolated groups; the Fe polyhedra share edges with one another and form isolated groups. All the bonds between cations and anions together form sheets.

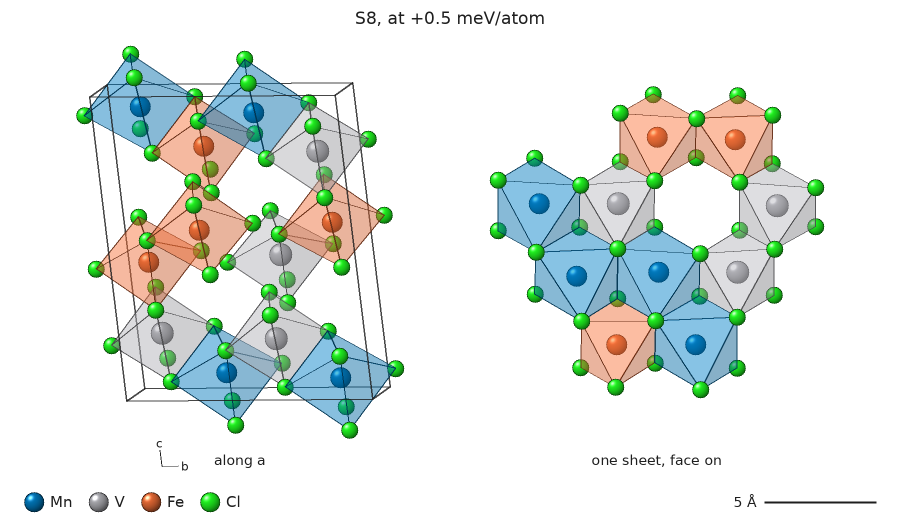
S8, at +0.5 meV/atom, seen along a (left) and as one sheet, face on (right), with its conventional cell outlined. Polyhedra are drawn round Mn, V and Fe.

S9, with 44 atoms in the cell that was calculated:
P1; a 7.976, b 10.659, c 12.667, α 106.4, β 97.3, γ 98.1
Mn 0.305 0.874 0.932
Mn 0.201 0.624 0.072
Mn 0.803 0.375 0.932
Mn 0.698 0.122 0.071
V 0.068 0.372 0.197
V 0.433 0.126 0.806
V 0.934 0.625 0.806
V 0.682 0.624 0.561
Fe 0.180 0.125 0.563
Fe 0.322 0.370 0.440
Fe 0.574 0.873 0.198
Fe 0.817 0.876 0.444
Cl 0.478 0.119 0.628
Cl 0.140 0.131 0.745
Cl 0.024 0.379 0.375
Cl 0.122 0.606 0.248
Cl 0.116 0.887 0.495
Cl 0.361 0.367 0.258
Cl 0.492 0.357 0.876
Cl 0.378 0.892 0.754
Cl 0.761 0.635 0.392
Cl 0.742 0.863 0.614
Cl 0.119 0.374 0.011
Cl 0.766 0.373 0.132
Cl 0.010 0.141 0.127
Cl 0.387 0.611 0.509
Cl 0.382 0.124 0.991
Cl 0.735 0.124 0.871
Cl 0.978 0.619 0.627
Cl 0.641 0.631 0.745
Cl 0.523 0.878 0.376
Cl 0.621 0.105 0.247
Cl 0.618 0.385 0.495
Cl 0.861 0.866 0.257
Cl 0.994 0.857 0.875
Cl 0.878 0.392 0.754
Cl 0.258 0.135 0.389
Cl 0.242 0.362 0.612
Cl 0.621 0.873 0.009
Cl 0.268 0.873 0.131
Cl 0.509 0.640 0.127
Cl 0.882 0.113 0.508
Cl 0.883 0.625 0.992
Cl 0.235 0.623 0.870
Mn has 6 Cl at 2.44–2.61 Å; V has 6 Cl at 2.31–2.45 Å; Fe has 6 Cl at 2.34–2.48 Å.
Volume 22.89 Å³/atom. Energy +0.6 meV/atom.
By those neighbours, the Mn polyhedra share edges with one another and form chains; the V polyhedra share edges with one another and form isolated groups; the Fe polyhedra share edges with one another and form isolated groups. All the bonds between cations and anions together form sheets.

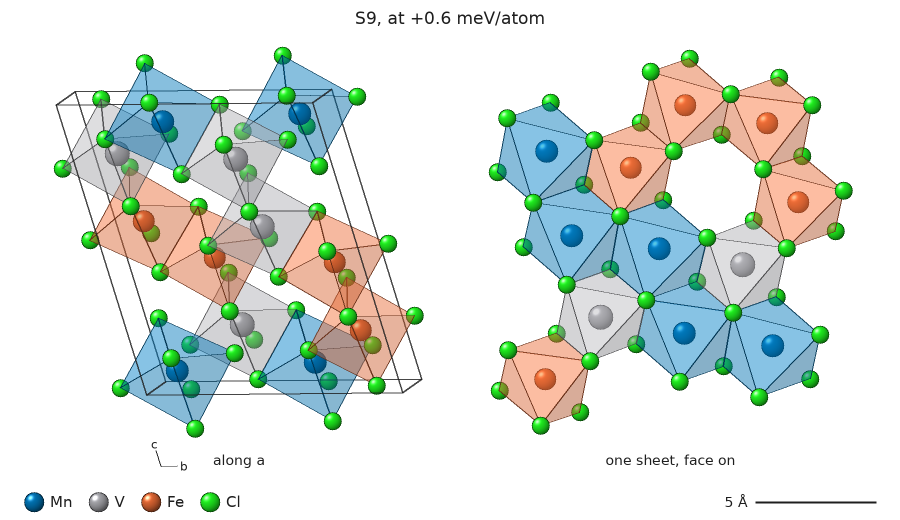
S9, at +0.6 meV/atom, seen along a (left) and as one sheet, face on (right), with its conventional cell outlined. Polyhedra are drawn round Mn, V and Fe.

S10, with 44 atoms in the cell that was calculated:
P1; a 7.087, b 12.385, c 12.672, α 71.0, β 81.9, γ 73.5
Mn 0.585 0.086 0.073
Mn 0.436 0.907 0.934
Mn 0.583 0.586 0.072
Mn 0.438 0.409 0.933
V 0.706 0.277 0.198
V 0.317 0.218 0.808
V 0.706 0.776 0.199
V 0.068 0.343 0.563
Fe 0.314 0.720 0.807
Fe 0.956 0.148 0.444
Fe 0.069 0.842 0.563
Fe 0.962 0.650 0.442
Cl 0.654 0.296 0.377
Cl 0.005 0.134 0.260
Cl 0.370 0.698 0.628
Cl 0.499 0.860 0.758
Cl 0.783 0.998 0.510
Cl 0.019 0.861 0.748
Cl 0.878 0.423 0.129
Cl 0.528 0.132 0.250
Cl 0.891 0.695 0.614
Cl 0.135 0.299 0.393
Cl 0.266 0.744 0.996
Cl 0.621 0.567 0.873
Cl 0.146 0.571 0.878
Cl 0.242 0.994 0.497
Cl 0.756 0.251 0.013
Cl 0.402 0.426 0.134
Cl 0.655 0.795 0.377
Cl 0.005 0.632 0.260
Cl 0.368 0.198 0.629
Cl 0.497 0.361 0.756
Cl 0.786 0.497 0.511
Cl 0.020 0.361 0.746
Cl 0.878 0.922 0.129
Cl 0.528 0.631 0.250
Cl 0.890 0.194 0.615
Cl 0.134 0.800 0.390
Cl 0.267 0.244 0.993
Cl 0.619 0.067 0.873
Cl 0.144 0.072 0.877
Cl 0.243 0.495 0.497
Cl 0.756 0.750 0.013
Cl 0.402 0.927 0.134
Mn has 6 Cl at 2.44–2.61 Å; V has 6 Cl at 2.31–2.45 Å; Fe has 6 Cl at 2.34–2.48 Å.
Volume 22.89 Å³/atom. Energy +0.6 meV/atom.
By those neighbours, the Mn polyhedra share edges with one another and form chains; the V polyhedra share edges with one another and form isolated groups; the Fe polyhedra share edges with one another and form isolated groups. All the bonds between cations and anions together form sheets.

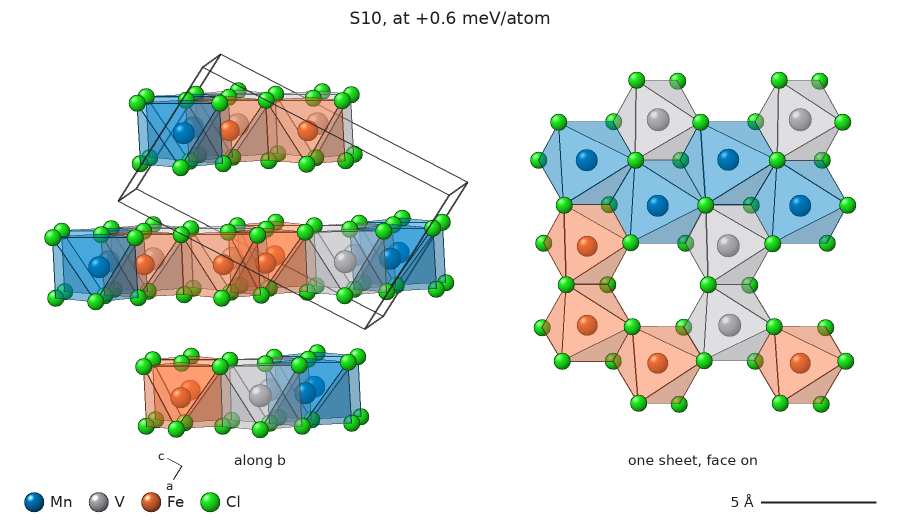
S10, at +0.6 meV/atom, seen along b (left) and as one sheet, face on (right), with its conventional cell outlined. Polyhedra are drawn round Mn, V and Fe.

S11, with 44 atoms in the cell that was calculated:
P1; a 6.801, b 11.021, c 13.911, α 75.1, β 89.3, γ 84.5
Mn 0.588 0.340 0.072
Mn 0.911 0.159 0.929
Mn 0.092 0.841 0.071
Mn 0.412 0.661 0.930
V 0.720 0.474 0.805
V 0.781 0.026 0.196
V 0.848 0.595 0.560
V 0.280 0.526 0.196
Fe 0.650 0.906 0.442
Fe 0.225 0.974 0.804
Fe 0.147 0.403 0.441
Fe 0.346 0.096 0.560
Cl 0.949 0.940 0.345
Cl 0.772 0.834 0.157
Cl 0.729 0.667 0.844
Cl 0.213 0.770 0.783
Cl 0.652 0.106 0.477
Cl 0.016 0.506 0.714
Cl 0.483 0.992 0.288
Cl 0.285 0.730 0.219
Cl 0.849 0.803 0.583
Cl 0.650 0.695 0.420
Cl 0.900 0.376 0.961
Cl 0.917 0.943 0.902
Cl 0.550 0.562 0.656
Cl 0.846 0.393 0.525
Cl 0.600 0.124 0.040
Cl 0.584 0.556 0.100
Cl 0.448 0.440 0.345
Cl 0.269 0.334 0.157
Cl 0.228 0.167 0.845
Cl 0.713 0.271 0.782
Cl 0.149 0.606 0.478
Cl 0.519 0.006 0.715
Cl 0.982 0.494 0.287
Cl 0.784 0.230 0.219
Cl 0.349 0.303 0.582
Cl 0.150 0.197 0.417
Cl 0.403 0.875 0.963
Cl 0.416 0.444 0.901
Cl 0.050 0.061 0.655
Cl 0.346 0.894 0.526
Cl 0.100 0.624 0.041
Cl 0.084 0.058 0.100
Mn has 6 Cl at 2.44–2.61 Å; V has 6 Cl at 2.31–2.45 Å; Fe has 6 Cl at 2.33–2.49 Å.
Volume 22.79 Å³/atom. Energy +0.6 meV/atom.
By those neighbours, the Mn polyhedra share edges with one another and form chains; the V polyhedra share edges with one another and form isolated groups; the Fe polyhedra share edges with one another and form isolated groups. All the bonds between cations and anions together form sheets.

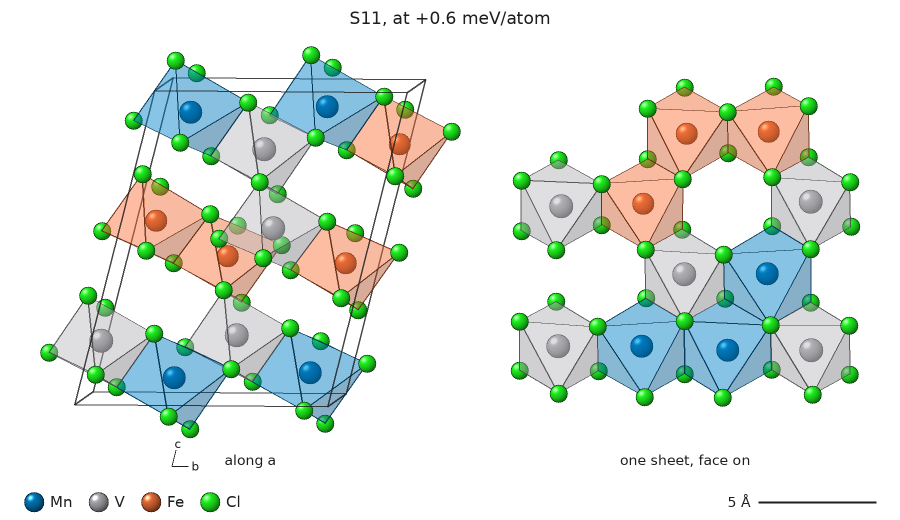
S11, at +0.6 meV/atom, seen along a (left) and as one sheet, face on (right), with its conventional cell outlined. Polyhedra are drawn round Mn, V and Fe.

S12, with 44 atoms in the cell that was calculated:
P1; a 6.189, b 12.046, c 14.085, α 107.3, β 90.0, γ 90.5
Mn 0.249 0.996 0.928
Mn 0.750 0.998 0.070
Mn 0.750 0.497 0.929
Mn 0.252 0.499 0.071
V 0.254 0.997 0.194
V 0.753 0.997 0.804
V 0.253 0.498 0.804
V 0.249 0.501 0.559
Fe 0.745 0.002 0.559
Fe 0.244 0.002 0.441
Fe 0.752 0.499 0.197
Fe 0.749 0.500 0.442
Cl 0.892 0.882 0.655
Cl 0.056 0.118 0.844
Cl 0.939 0.881 0.157
Cl 0.060 0.617 0.217
Cl 0.428 0.883 0.522
Cl 0.390 0.881 0.284
Cl 0.606 0.118 0.713
Cl 0.939 0.382 0.780
Cl 0.929 0.883 0.418
Cl 0.068 0.118 0.584
Cl 0.409 0.878 0.037
Cl 0.594 0.618 0.098
Cl 0.105 0.116 0.345
Cl 0.568 0.118 0.474
Cl 0.593 0.116 0.959
Cl 0.407 0.378 0.899
Cl 0.394 0.383 0.654
Cl 0.559 0.617 0.842
Cl 0.444 0.379 0.156
Cl 0.557 0.118 0.217
Cl 0.927 0.383 0.524
Cl 0.893 0.381 0.287
Cl 0.108 0.618 0.713
Cl 0.438 0.881 0.780
Cl 0.426 0.383 0.419
Cl 0.572 0.618 0.583
Cl 0.911 0.379 0.038
Cl 0.095 0.117 0.099
Cl 0.607 0.617 0.345
Cl 0.074 0.617 0.477
Cl 0.095 0.617 0.959
Cl 0.907 0.877 0.900
Mn has 6 Cl at 2.43–2.61 Å; V has 6 Cl at 2.31–2.45 Å; Fe has 6 Cl at 2.34–2.48 Å.
Volume 22.79 Å³/atom. Energy +0.6 meV/atom.
By those neighbours, the Mn polyhedra share edges with one another and form chains; the V polyhedra share edges with one another and form isolated groups; the Fe polyhedra share edges with one another and form isolated groups and chains. All the bonds between cations and anions together form sheets.

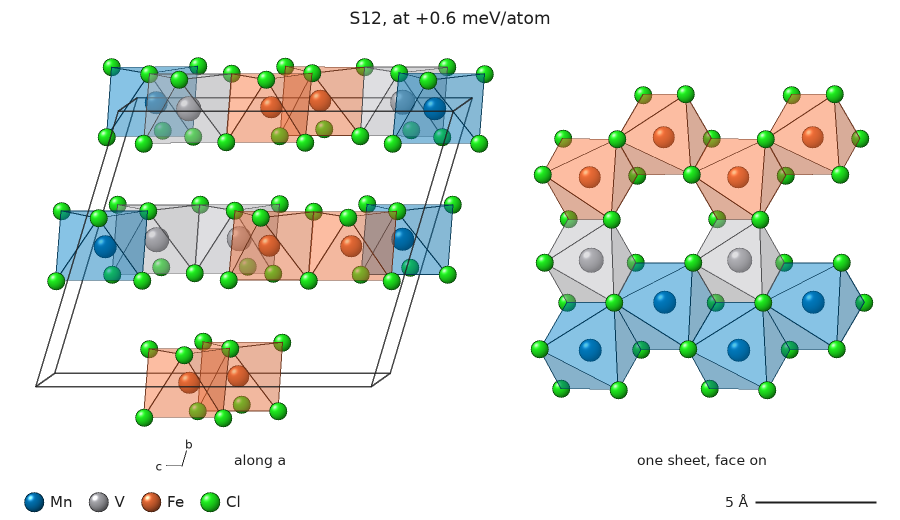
S12, at +0.6 meV/atom, seen along a (left) and as one sheet, face on (right), with its conventional cell outlined. Polyhedra are drawn round Mn, V and Fe.

S13, with 44 atoms in the cell that was calculated:
P1; a 7.973, b 10.656, c 12.673, α 106.4, β 97.3, γ 98.0
Mn 0.302 0.877 0.931
Mn 0.198 0.624 0.069
Mn 0.800 0.375 0.930
Mn 0.695 0.125 0.070
V 0.066 0.373 0.195
V 0.567 0.873 0.195
V 0.933 0.626 0.805
V 0.681 0.625 0.559
Fe 0.428 0.126 0.804
Fe 0.183 0.126 0.560
Fe 0.322 0.372 0.438
Fe 0.821 0.876 0.441
Cl 0.478 0.120 0.625
Cl 0.139 0.132 0.745
Cl 0.023 0.381 0.373
Cl 0.123 0.608 0.247
Cl 0.118 0.888 0.494
Cl 0.360 0.368 0.256
Cl 0.492 0.359 0.874
Cl 0.380 0.893 0.754
Cl 0.759 0.636 0.390
Cl 0.742 0.863 0.612
Cl 0.118 0.374 0.010
Cl 0.765 0.376 0.131
Cl 0.007 0.142 0.126
Cl 0.386 0.613 0.507
Cl 0.380 0.126 0.993
Cl 0.734 0.125 0.870
Cl 0.977 0.621 0.626
Cl 0.640 0.631 0.743
Cl 0.522 0.879 0.373
Cl 0.623 0.107 0.247
Cl 0.618 0.386 0.494
Cl 0.860 0.867 0.257
Cl 0.991 0.858 0.873
Cl 0.879 0.393 0.753
Cl 0.257 0.136 0.387
Cl 0.241 0.363 0.610
Cl 0.619 0.874 0.010
Cl 0.265 0.874 0.130
Cl 0.509 0.641 0.126
Cl 0.884 0.113 0.507
Cl 0.881 0.626 0.990
Cl 0.234 0.626 0.870
Mn has 6 Cl at 2.44–2.61 Å; V has 6 Cl at 2.31–2.45 Å; Fe has 6 Cl at 2.33–2.48 Å.
Volume 22.89 Å³/atom. Energy +0.6 meV/atom.
By those neighbours, the Mn polyhedra share edges with one another and form chains; the V polyhedra share edges with one another and form isolated groups; the Fe polyhedra share edges with one another and form isolated groups. All the bonds between cations and anions together form sheets.

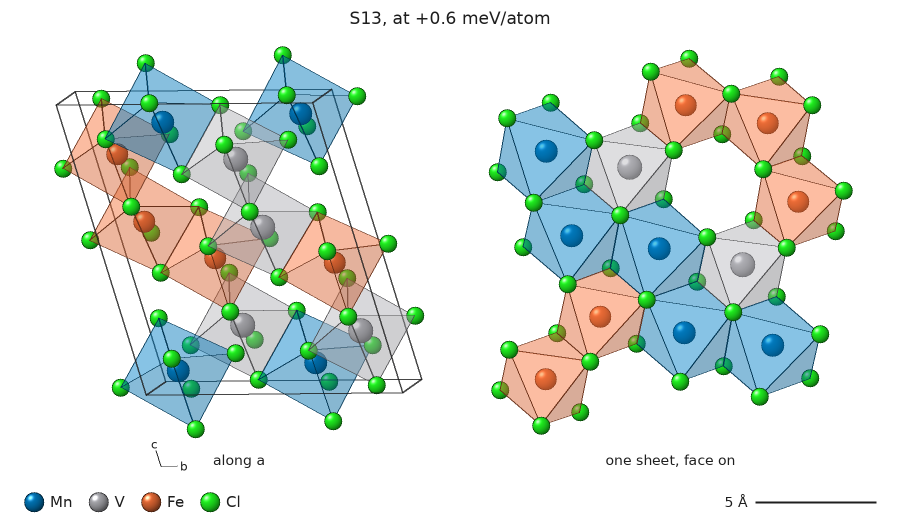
S13, at +0.6 meV/atom, seen along a (left) and as one sheet, face on (right), with its conventional cell outlined. Polyhedra are drawn round Mn, V and Fe.

S14, with 44 atoms in the cell that was calculated:
P1; a 7.086, b 12.385, c 12.672, α 71.1, β 81.9, γ 73.5
Mn 0.573 0.089 0.070
Mn 0.425 0.910 0.931
Mn 0.572 0.589 0.069
Mn 0.426 0.412 0.930
V 0.694 0.279 0.195
V 0.945 0.152 0.441
V 0.306 0.219 0.805
V 0.694 0.779 0.195
Fe 0.302 0.723 0.804
Fe 0.054 0.844 0.560
Fe 0.946 0.652 0.439
Fe 0.056 0.347 0.560
Cl 0.644 0.298 0.375
Cl 0.993 0.135 0.257
Cl 0.357 0.702 0.625
Cl 0.486 0.863 0.754
Cl 0.771 0.000 0.507
Cl 0.007 0.864 0.745
Cl 0.866 0.425 0.127
Cl 0.516 0.134 0.248
Cl 0.878 0.697 0.612
Cl 0.123 0.302 0.389
Cl 0.255 0.746 0.993
Cl 0.609 0.570 0.870
Cl 0.134 0.574 0.874
Cl 0.227 0.999 0.493
Cl 0.744 0.253 0.010
Cl 0.391 0.428 0.131
Cl 0.642 0.798 0.373
Cl 0.993 0.635 0.256
Cl 0.357 0.199 0.627
Cl 0.486 0.363 0.754
Cl 0.771 0.502 0.506
Cl 0.008 0.363 0.743
Cl 0.867 0.925 0.126
Cl 0.515 0.635 0.247
Cl 0.877 0.197 0.610
Cl 0.121 0.802 0.388
Cl 0.256 0.246 0.991
Cl 0.609 0.069 0.871
Cl 0.132 0.074 0.875
Cl 0.231 0.497 0.494
Cl 0.745 0.753 0.010
Cl 0.390 0.930 0.131
Mn has 6 Cl at 2.44–2.61 Å; V has 6 Cl at 2.31–2.45 Å; Fe has 6 Cl at 2.33–2.48 Å.
Volume 22.89 Å³/atom. Energy +0.6 meV/atom.
By those neighbours, the Mn polyhedra share edges with one another and form chains; the V polyhedra share edges with one another and form isolated groups; the Fe polyhedra share edges with one another and form isolated groups. All the bonds between cations and anions together form sheets.

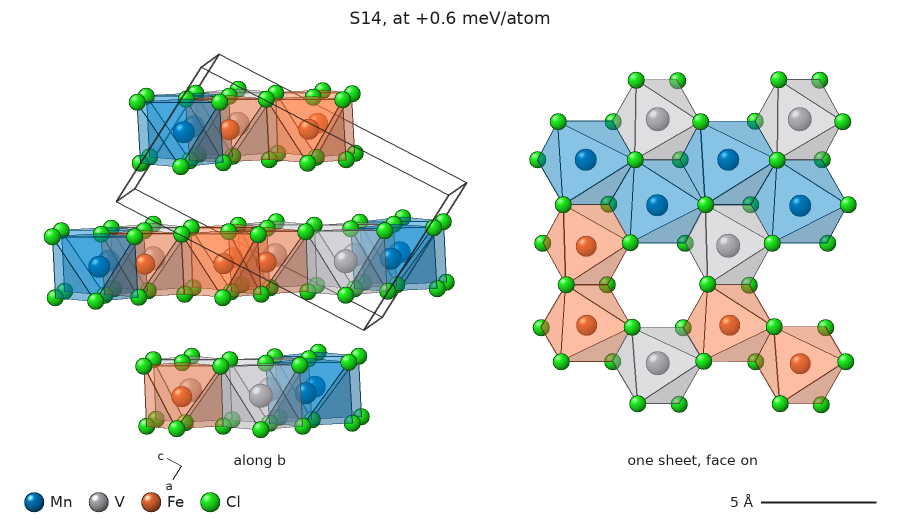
S14, at +0.6 meV/atom, seen along b (left) and as one sheet, face on (right), with its conventional cell outlined. Polyhedra are drawn round Mn, V and Fe.

S15, with 44 atoms in the cell that was calculated:
P1; a 6.192, b 7.085, c 24.058, α 85.7, β 85.2, γ 73.5
Mn 0.788 0.428 0.965
Mn 0.710 0.578 0.535
Mn 0.286 0.430 0.465
Mn 0.214 0.574 0.034
V 0.154 0.699 0.597
V 0.024 0.949 0.720
V 0.658 0.696 0.097
V 0.841 0.310 0.402
Fe 0.347 0.306 0.902
Fe 0.470 0.061 0.779
Fe 0.975 0.055 0.280
Fe 0.526 0.950 0.219
Cl 0.214 0.360 0.812
Cl 0.599 0.011 0.871
Cl 0.282 0.648 0.687
Cl 0.891 0.520 0.623
Cl 0.745 0.233 0.746
Cl 0.897 0.997 0.628
Cl 0.085 0.137 0.936
Cl 0.602 0.491 0.876
Cl 0.298 0.126 0.693
Cl 0.197 0.881 0.805
Cl 0.010 0.749 0.505
Cl 0.422 0.396 0.565
Cl 0.411 0.872 0.563
Cl 0.753 0.776 0.753
Cl 0.490 0.257 0.995
Cl 0.075 0.611 0.935
Cl 0.715 0.361 0.314
Cl 0.099 0.011 0.372
Cl 0.785 0.645 0.186
Cl 0.394 0.519 0.123
Cl 0.241 0.233 0.247
Cl 0.401 0.996 0.128
Cl 0.586 0.136 0.438
Cl 0.105 0.489 0.377
Cl 0.799 0.125 0.194
Cl 0.702 0.882 0.305
Cl 0.512 0.747 0.004
Cl 0.925 0.393 0.065
Cl 0.915 0.868 0.062
Cl 0.260 0.773 0.253
Cl 0.986 0.260 0.495
Cl 0.573 0.613 0.435
Mn has 6 Cl at 2.44–2.61 Å; V has 6 Cl at 2.30–2.45 Å; Fe has 6 Cl at 2.34–2.47 Å.
Volume 22.89 Å³/atom. Energy +0.7 meV/atom.
By those neighbours, the Mn polyhedra share edges with one another and form chains; the V polyhedra share edges with one another and form isolated groups; the Fe polyhedra share edges with one another and form isolated groups and chains. All the bonds between cations and anions together form sheets.

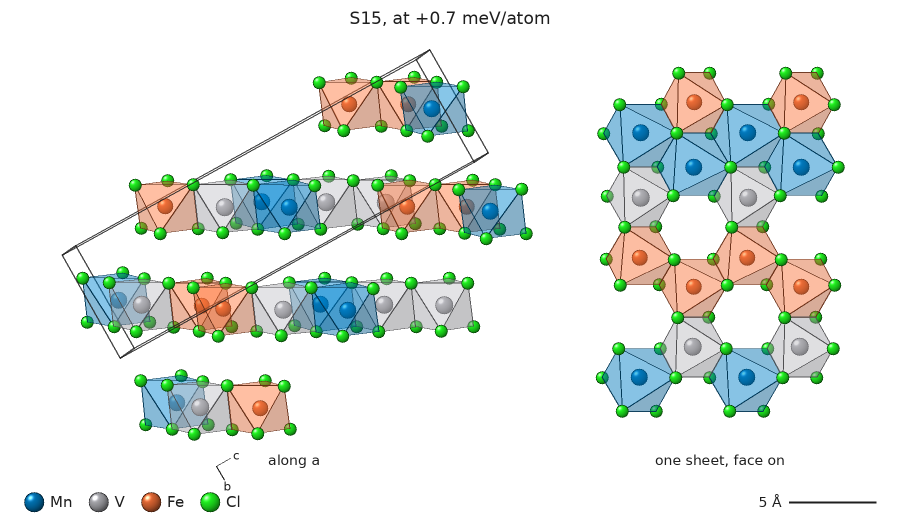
S15, at +0.7 meV/atom, seen along a (left) and as one sheet, face on (right), with its conventional cell outlined. Polyhedra are drawn round Mn, V and Fe.

S16, with 22 atoms in the cell that was calculated:
P-1; a 6.085, b 6.251, c 14.503, α 98.0, β 97.5, γ 109.7
Mn 2i 0.461 0.712 0.929
V 2i 0.594 0.843 0.195
Fe 2i 0.275 0.022 0.560
Cl 2i 0.112 0.863 0.685
Cl 2i 0.573 0.319 0.686
Cl 2i 0.359 0.075 0.187
Cl 2i 0.833 0.620 0.186
Cl 2i 0.516 0.794 0.552
Cl 2i 0.039 0.259 0.554
Cl 2i 0.295 0.545 0.069
Cl 2i 0.771 0.019 0.068
Mn has 6 Cl at 2.44–2.61 Å; V has 6 Cl at 2.31–2.45 Å; Fe has 6 Cl at 2.36–2.44 Å.
Volume 22.95 Å³/atom. Energy +0.7 meV/atom.
By those neighbours, the Mn polyhedra share edges with one another and form chains; no two V share an anion; the Fe polyhedra share edges with one another and form chains. All the bonds between cations and anions together form a three-dimensional network.

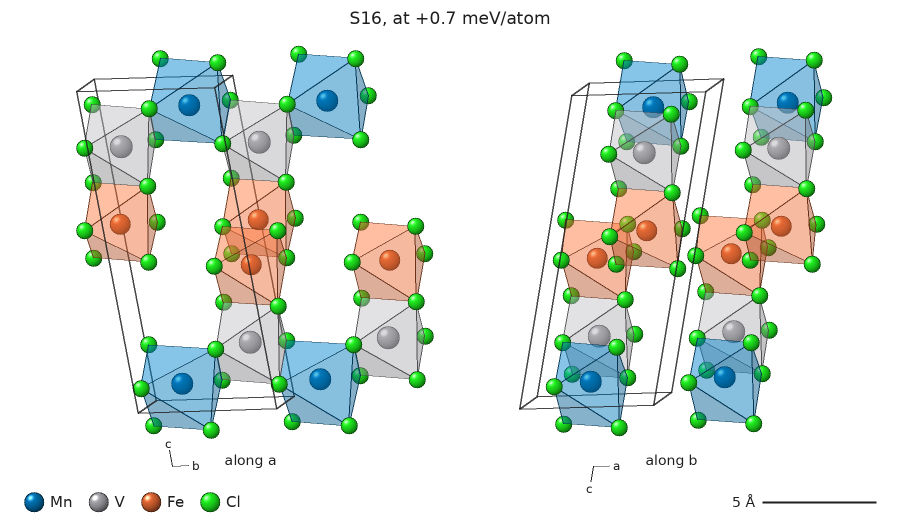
S16, at +0.7 meV/atom, seen along a (left) and along b (right), with its conventional cell outlined. Polyhedra are drawn round Mn, V and Fe.

S17, with 44 atoms in the cell that was calculated:
P1; a 6.191, b 7.084, c 24.064, α 85.7, β 85.1, γ 73.5
Mn 0.777 0.424 0.969
Mn 0.697 0.574 0.538
Mn 0.273 0.427 0.469
Mn 0.204 0.570 0.038
V 0.142 0.695 0.601
V 0.646 0.693 0.101
V 0.829 0.305 0.406
V 0.516 0.942 0.224
Fe 0.336 0.303 0.906
Fe 0.455 0.058 0.783
Fe 0.009 0.949 0.723
Fe 0.964 0.051 0.284
Cl 0.200 0.359 0.816
Cl 0.588 0.008 0.876
Cl 0.269 0.643 0.690
Cl 0.878 0.516 0.626
Cl 0.725 0.233 0.750
Cl 0.885 0.993 0.631
Cl 0.075 0.133 0.941
Cl 0.590 0.488 0.881
Cl 0.282 0.123 0.697
Cl 0.187 0.879 0.809
Cl 0.997 0.744 0.508
Cl 0.410 0.391 0.568
Cl 0.397 0.868 0.566
Cl 0.743 0.773 0.757
Cl 0.480 0.255 0.000
Cl 0.064 0.608 0.939
Cl 0.704 0.356 0.317
Cl 0.086 0.006 0.375
Cl 0.774 0.642 0.191
Cl 0.383 0.515 0.128
Cl 0.235 0.226 0.250
Cl 0.389 0.992 0.132
Cl 0.573 0.132 0.440
Cl 0.094 0.483 0.380
Cl 0.789 0.120 0.198
Cl 0.687 0.876 0.309
Cl 0.502 0.744 0.009
Cl 0.913 0.390 0.069
Cl 0.905 0.865 0.068
Cl 0.245 0.768 0.257
Cl 0.973 0.255 0.498
Cl 0.562 0.609 0.438
Mn has 6 Cl at 2.44–2.61 Å; V has 6 Cl at 2.30–2.45 Å; Fe has 6 Cl at 2.34–2.48 Å.
Volume 22.88 Å³/atom. Energy +0.7 meV/atom.
By those neighbours, the Mn polyhedra share edges with one another and form chains; the V polyhedra share edges with one another and form isolated groups; the Fe polyhedra share edges with one another and form isolated groups and chains. All the bonds between cations and anions together form sheets.

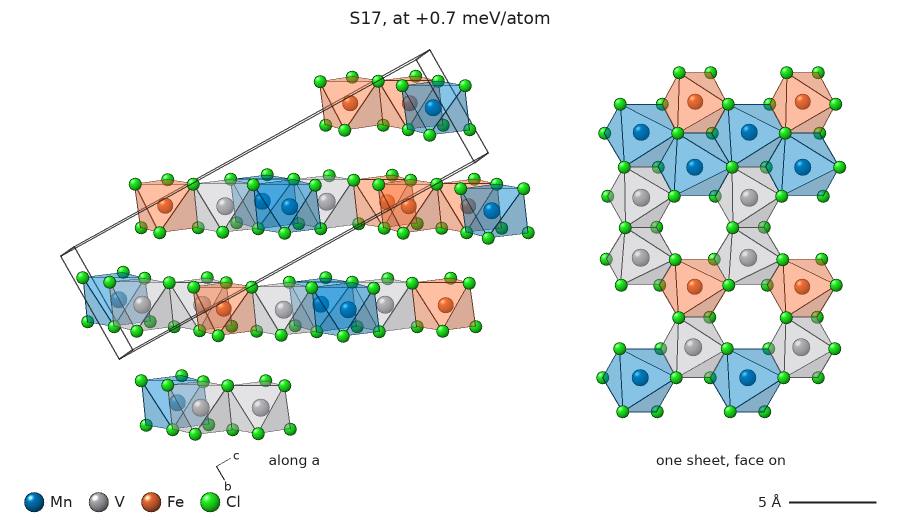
S17, at +0.7 meV/atom, seen along a (left) and as one sheet, face on (right), with its conventional cell outlined. Polyhedra are drawn round Mn, V and Fe.

S18, with 44 atoms in the cell that was calculated:
P1; a 6.188, b 6.746, c 27.186, α 91.4, β 96.0, γ 117.0
Mn 0.254 0.969 0.536
Mn 0.748 0.530 0.964
Mn 0.250 0.466 0.035
Mn 0.747 0.030 0.464
V 0.744 0.900 0.598
V 0.256 0.098 0.403
V 0.745 0.402 0.098
V 0.752 0.281 0.221
Fe 0.252 0.598 0.902
Fe 0.760 0.786 0.722
Fe 0.253 0.721 0.780
Fe 0.243 0.216 0.279
Cl 0.013 0.063 0.673
Cl 0.492 0.622 0.643
Cl 0.063 0.815 0.923
Cl 0.440 0.371 0.892
Cl 0.551 0.998 0.738
Cl 0.515 0.881 0.857
Cl 0.943 0.686 0.579
Cl 0.564 0.131 0.609
Cl 0.052 0.945 0.792
Cl 0.956 0.558 0.709
Cl 0.529 0.756 0.981
Cl 0.973 0.308 0.952
Cl 0.990 0.437 0.828
Cl 0.456 0.505 0.762
Cl 0.470 0.741 0.520
Cl 0.023 0.187 0.550
Cl 0.010 0.563 0.173
Cl 0.488 0.121 0.144
Cl 0.056 0.312 0.421
Cl 0.438 0.869 0.391
Cl 0.544 0.496 0.239
Cl 0.508 0.377 0.357
Cl 0.942 0.186 0.080
Cl 0.557 0.626 0.110
Cl 0.042 0.442 0.291
Cl 0.953 0.057 0.208
Cl 0.529 0.258 0.480
Cl 0.977 0.811 0.450
Cl 0.990 0.937 0.327
Cl 0.455 0.004 0.261
Cl 0.471 0.240 0.021
Cl 0.022 0.688 0.051
Mn has 6 Cl at 2.43–2.63 Å; V has 6 Cl at 2.30–2.45 Å; Fe has 6 Cl at 2.34–2.49 Å.
Volume 22.78 Å³/atom. Energy +0.7 meV/atom.

S19, with 44 atoms in the cell that was calculated:
P1; a 6.191, b 7.087, c 24.055, α 85.7, β 85.1, γ 73.5
Mn 0.791 0.426 0.965
Mn 0.712 0.575 0.535
Mn 0.288 0.427 0.465
Mn 0.217 0.572 0.034
V 0.157 0.695 0.597
V 0.661 0.695 0.097
V 0.844 0.307 0.402
V 0.975 0.057 0.280
Fe 0.350 0.304 0.902
Fe 0.471 0.059 0.780
Fe 0.024 0.949 0.719
Fe 0.528 0.948 0.220
Cl 0.215 0.360 0.812
Cl 0.603 0.010 0.872
Cl 0.284 0.644 0.686
Cl 0.893 0.516 0.623
Cl 0.741 0.233 0.746
Cl 0.900 0.994 0.628
Cl 0.089 0.135 0.937
Cl 0.605 0.490 0.877
Cl 0.299 0.123 0.693
Cl 0.203 0.880 0.805
Cl 0.012 0.745 0.504
Cl 0.425 0.392 0.565
Cl 0.412 0.869 0.562
Cl 0.758 0.774 0.753
Cl 0.493 0.257 0.996
Cl 0.078 0.610 0.935
Cl 0.717 0.357 0.313
Cl 0.101 0.008 0.371
Cl 0.786 0.645 0.187
Cl 0.396 0.519 0.124
Cl 0.246 0.231 0.247
Cl 0.404 0.995 0.128
Cl 0.587 0.134 0.436
Cl 0.108 0.485 0.376
Cl 0.804 0.125 0.195
Cl 0.702 0.880 0.305
Cl 0.516 0.746 0.005
Cl 0.927 0.392 0.065
Cl 0.918 0.867 0.063
Cl 0.255 0.774 0.253
Cl 0.988 0.256 0.495
Cl 0.576 0.609 0.434
Mn has 6 Cl at 2.44–2.62 Å; V has 6 Cl at 2.30–2.45 Å; Fe has 6 Cl at 2.34–2.48 Å.
Volume 22.89 Å³/atom. Energy +0.7 meV/atom.

S20, with 44 atoms in the cell that was calculated:
P1; a 6.747, b 11.102, c 13.917, α 96.2, β 102.5, γ 96.0
Mn 0.661 0.621 0.076
Mn 0.276 0.370 0.934
Mn 0.158 0.123 0.075
Mn 0.769 0.871 0.933
V 0.898 0.124 0.810
V 0.036 0.873 0.200
V 0.537 0.368 0.200
V 0.151 0.621 0.564
Fe 0.288 0.868 0.445
Fe 0.653 0.118 0.563
Fe 0.397 0.621 0.809
Fe 0.779 0.374 0.448
Cl 0.081 0.000 0.348
Cl 0.328 0.966 0.161
Cl 0.602 0.026 0.847
Cl 0.207 0.215 0.786
Cl 0.984 0.768 0.483
Cl 0.701 0.251 0.719
Cl 0.234 0.740 0.292
Cl 0.728 0.774 0.223
Cl 0.338 0.018 0.585
Cl 0.596 0.972 0.419
Cl 0.954 0.261 0.965
Cl 0.091 0.985 0.905
Cl 0.851 0.991 0.658
Cl 0.950 0.223 0.527
Cl 0.981 0.735 0.045
Cl 0.837 0.010 0.104
Cl 0.584 0.501 0.351
Cl 0.831 0.467 0.162
Cl 0.106 0.526 0.850
Cl 0.707 0.716 0.788
Cl 0.481 0.268 0.482
Cl 0.200 0.752 0.718
Cl 0.734 0.241 0.290
Cl 0.228 0.276 0.224
Cl 0.839 0.519 0.590
Cl 0.097 0.473 0.425
Cl 0.453 0.760 0.967
Cl 0.597 0.483 0.907
Cl 0.351 0.490 0.660
Cl 0.455 0.722 0.530
Cl 0.480 0.231 0.044
Cl 0.341 0.507 0.106
Mn has 6 Cl at 2.44–2.62 Å; V has 6 Cl at 2.31–2.45 Å; Fe has 6 Cl at 2.33–2.48 Å.
Volume 22.80 Å³/atom. Energy +0.8 meV/atom.

S21, with 44 atoms in the cell that was calculated:
P1; a 7.084, b 12.380, c 12.679, α 71.1, β 81.9, γ 73.5
Mn 0.563 0.102 0.055
Mn 0.416 0.923 0.916
Mn 0.560 0.602 0.055
Mn 0.415 0.425 0.915
V 0.683 0.293 0.181
V 0.048 0.858 0.544
V 0.296 0.233 0.790
V 0.684 0.793 0.181
Fe 0.292 0.736 0.789
Fe 0.939 0.166 0.424
Fe 0.935 0.665 0.425
Fe 0.043 0.359 0.547
Cl 0.632 0.311 0.359
Cl 0.983 0.149 0.241
Cl 0.346 0.714 0.610
Cl 0.476 0.876 0.739
Cl 0.764 0.013 0.493
Cl 0.997 0.878 0.729
Cl 0.855 0.439 0.111
Cl 0.506 0.148 0.232
Cl 0.868 0.711 0.596
Cl 0.112 0.315 0.374
Cl 0.244 0.760 0.978
Cl 0.597 0.584 0.855
Cl 0.123 0.588 0.859
Cl 0.222 0.010 0.479
Cl 0.733 0.267 0.995
Cl 0.380 0.442 0.116
Cl 0.632 0.812 0.358
Cl 0.982 0.649 0.242
Cl 0.348 0.213 0.612
Cl 0.476 0.377 0.739
Cl 0.759 0.515 0.492
Cl 0.998 0.377 0.729
Cl 0.857 0.938 0.111
Cl 0.505 0.648 0.232
Cl 0.869 0.210 0.596
Cl 0.112 0.816 0.374
Cl 0.245 0.259 0.975
Cl 0.599 0.083 0.855
Cl 0.123 0.088 0.860
Cl 0.219 0.510 0.479
Cl 0.734 0.766 0.995
Cl 0.380 0.943 0.116
Mn has 6 Cl at 2.44–2.61 Å; V has 6 Cl at 2.31–2.45 Å; Fe has 6 Cl at 2.34–2.47 Å.
Volume 22.89 Å³/atom. Energy +0.8 meV/atom.

S22, with 44 atoms in the cell that was calculated:
P1; a 6.191, b 11.731, c 14.105, α 98.8, β 90.3, γ 94.5
Mn 0.708 0.747 0.872
Mn 0.963 0.251 0.793
Mn 0.462 0.250 0.935
Mn 0.207 0.747 0.730
V 0.457 0.248 0.668
V 0.205 0.748 0.997
V 0.704 0.749 0.607
V 0.966 0.251 0.059
Fe 0.214 0.753 0.244
Fe 0.464 0.254 0.423
Fe 0.960 0.247 0.304
Fe 0.715 0.753 0.361
Cl 0.871 0.868 0.501
Cl 0.801 0.133 0.165
Cl 0.663 0.368 0.324
Cl 0.754 0.134 0.662
Cl 0.420 0.868 0.631
Cl 0.383 0.867 0.887
Cl 0.500 0.632 0.975
Cl 0.411 0.868 0.371
Cl 0.884 0.867 0.747
Cl 0.263 0.134 0.297
Cl 0.162 0.369 0.430
Cl 0.284 0.130 0.780
Cl 0.300 0.133 0.535
Cl 0.761 0.134 0.403
Cl 0.031 0.629 0.855
Cl 0.909 0.867 0.262
Cl 0.637 0.368 0.809
Cl 0.048 0.634 0.101
Cl 0.921 0.867 0.003
Cl 0.998 0.631 0.599
Cl 0.140 0.369 0.947
Cl 0.125 0.366 0.192
Cl 0.251 0.132 0.036
Cl 0.175 0.370 0.692
Cl 0.673 0.368 0.065
Cl 0.509 0.633 0.236
Cl 0.372 0.867 0.133
Cl 0.531 0.630 0.718
Cl 0.547 0.634 0.473
Cl 0.010 0.635 0.340
Cl 0.786 0.132 0.919
Cl 0.623 0.367 0.562
Mn has 6 Cl at 2.43–2.61 Å; V has 6 Cl at 2.30–2.45 Å; Fe has 6 Cl at 2.35–2.45 Å.
Volume 22.94 Å³/atom. Energy +0.8 meV/atom.

S30, with 44 atoms in the cell that was calculated:
P1; a 6.191, b 12.755, c 14.069, α 65.2, β 89.9, γ 85.1
Mn 0.226 0.491 0.045
Mn 0.724 0.489 0.904
Mn 0.808 0.990 0.108
Mn 0.307 0.989 0.967
V 0.228 0.489 0.779
V 0.224 0.486 0.534
V 0.810 0.990 0.841
V 0.803 0.987 0.596
Fe 0.726 0.489 0.170
Fe 0.725 0.489 0.416
Fe 0.307 0.990 0.233
Fe 0.304 0.990 0.478
Cl 0.600 0.372 0.335
Cl 0.399 0.609 0.115
Cl 0.552 0.369 0.832
Cl 0.477 0.105 0.803
Cl 0.068 0.371 0.465
Cl 0.102 0.370 0.702
Cl 0.849 0.607 0.246
Cl 0.634 0.872 0.269
Cl 0.567 0.370 0.572
Cl 0.383 0.605 0.379
Cl 0.088 0.371 0.949
Cl 0.946 0.110 0.921
Cl 0.351 0.604 0.615
Cl 0.886 0.605 0.483
Cl 0.864 0.607 0.997
Cl 0.168 0.870 0.151
Cl 0.180 0.873 0.397
Cl 0.980 0.109 0.178
Cl 0.134 0.871 0.894
Cl 0.895 0.604 0.740
Cl 0.647 0.871 0.529
Cl 0.683 0.871 0.765
Cl 0.430 0.108 0.309
Cl 0.053 0.372 0.206
Cl 0.146 0.872 0.634
Cl 0.962 0.106 0.441
Cl 0.672 0.872 0.011
Cl 0.363 0.609 0.858
Cl 0.930 0.106 0.677
Cl 0.464 0.106 0.546
Cl 0.447 0.109 0.060
Cl 0.586 0.370 0.088
Mn has 6 Cl at 2.44–2.62 Å; V has 6 Cl at 2.33–2.44 Å; Fe has 6 Cl at 2.33–2.48 Å.
Volume 22.82 Å³/atom. Energy +1.1 meV/atom.
By those neighbours, the Mn polyhedra share edges with one another and form chains; the V polyhedra share edges with one another and form isolated groups; the Fe polyhedra share edges with one another and form isolated groups. All the bonds between cations and anions together form sheets.

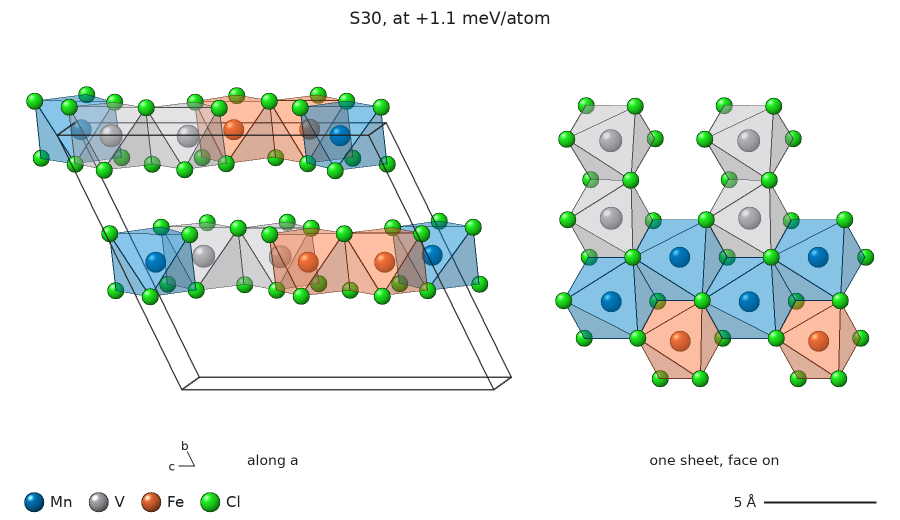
S30, at +1.1 meV/atom, seen along a (left) and as one sheet, face on (right), with its conventional cell outlined. Polyhedra are drawn round Mn, V and Fe.

S32, with 44 atoms in the cell that was calculated:
P1; a 6.191, b 12.742, c 14.068, α 65.3, β 89.8, γ 84.9
Mn 0.144 0.491 0.065
Mn 0.643 0.489 0.924
Mn 0.222 0.991 0.754
Mn 0.721 0.989 0.613
V 0.146 0.489 0.799
V 0.142 0.487 0.554
V 0.225 0.991 0.488
V 0.219 0.988 0.242
Fe 0.643 0.488 0.191
Fe 0.643 0.488 0.436
Fe 0.722 0.990 0.879
Fe 0.721 0.989 0.125
Cl 0.519 0.370 0.355
Cl 0.813 0.606 0.761
Cl 0.471 0.371 0.851
Cl 0.395 0.108 0.825
Cl 0.986 0.371 0.486
Cl 0.019 0.371 0.722
Cl 0.281 0.609 0.879
Cl 0.049 0.871 0.915
Cl 0.485 0.371 0.592
Cl 0.782 0.607 0.018
Cl 0.007 0.371 0.968
Cl 0.847 0.107 0.955
Cl 0.769 0.605 0.267
Cl 0.317 0.608 0.137
Cl 0.267 0.605 0.634
Cl 0.583 0.870 0.796
Cl 0.597 0.872 0.044
Cl 0.880 0.107 0.192
Cl 0.548 0.870 0.540
Cl 0.301 0.605 0.399
Cl 0.064 0.871 0.176
Cl 0.096 0.873 0.410
Cl 0.345 0.107 0.323
Cl 0.971 0.370 0.225
Cl 0.562 0.872 0.281
Cl 0.892 0.106 0.451
Cl 0.086 0.872 0.657
Cl 0.803 0.606 0.503
Cl 0.861 0.109 0.706
Cl 0.361 0.109 0.568
Cl 0.378 0.106 0.087
Cl 0.504 0.370 0.108
Mn has 6 Cl at 2.44–2.63 Å; V has 6 Cl at 2.33–2.44 Å; Fe has 6 Cl at 2.34–2.48 Å.
Volume 22.80 Å³/atom. Energy +1.1 meV/atom.
By those neighbours, the Mn polyhedra share edges with one another and form chains; the V polyhedra share edges with one another and form isolated groups; the Fe polyhedra share edges with one another and form isolated groups. All the bonds between cations and anions together form sheets.

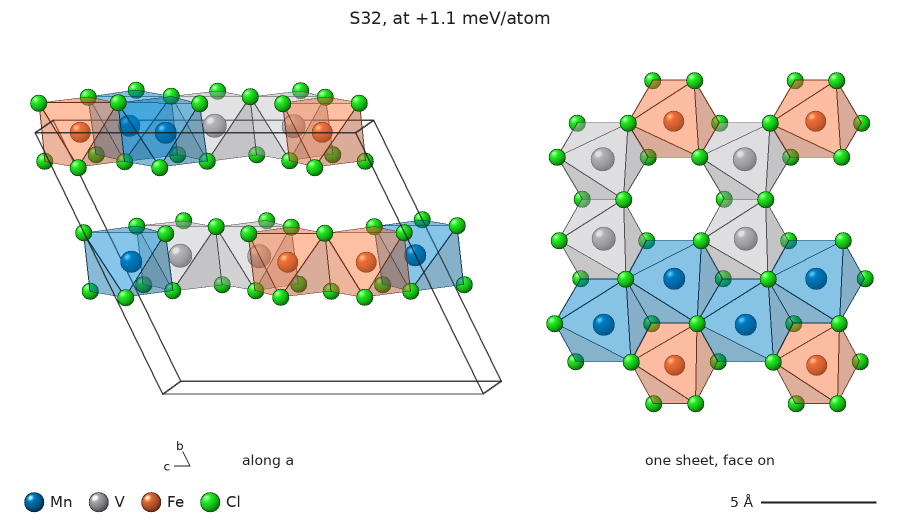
S32, at +1.1 meV/atom, seen along a (left) and as one sheet, face on (right), with its conventional cell outlined. Polyhedra are drawn round Mn, V and Fe.

S79, with 44 atoms in the cell that was calculated:
P2/c; a 6.066, b 7.208, c 23.404, α 90.0, β 100.0, γ 90.0
Mn 4g 0.253 0.262 0.626
V 4g 0.248 0.001 0.375
Fe 4g 0.251 0.730 0.625
Cl 4g 0.367 0.776 0.316
Cl 4g 0.113 0.236 0.431
Cl 4g 0.385 0.237 0.319
Cl 4g 0.150 0.516 0.688
Cl 4g 0.879 0.013 0.316
Cl 4g 0.383 0.989 0.566
Cl 4g 0.647 0.485 0.438
Cl 4g 0.872 0.225 0.567
Mn has 6 Cl at 2.48–2.61 Å; V has 6 Cl at 2.32–2.42 Å; Fe has 6 Cl at 2.28–2.53 Å.
Volume 22.91 Å³/atom. Energy +2.4 meV/atom.
By those neighbours, no two Mn share an anion; no two V share an anion; no two Fe share an anion. All the bonds between cations and anions together form sheets.

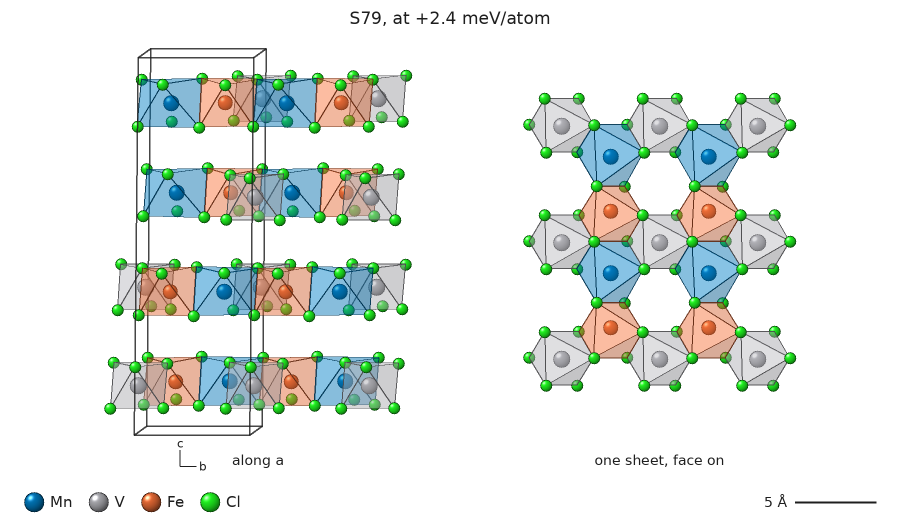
S79, at +2.4 meV/atom, seen along a (left) and as one sheet, face on (right), with its conventional cell outlined. Polyhedra are drawn round Mn, V and Fe.

The lowest state's formation energy from the elements is -1.287 eV per atom. It lies at +10.1 meV/atom against the lowest mixture of the competing phases that were tried. At 0 K in this potential, MnVFeCl8 is unstable against decomposition into VCl3, MnCl2 and FeCl3. In this potential, at 100, 200, 300 and 450 K MnVFeCl8 is unstable, and would split into FeCl3, MnCl2 and VCl3; at 600, 750 and 900 K it is unstable, and would split into FeCl2, MnCl2 and VCl4 gas.
